# The orderings of TbNd2Zr3 on framework F3

TbNd2Zr3 is treated as an alloy, with no charges. This lists ways in which its elements can be arranged on one framework, each relaxed, atoms and cell together. These energies come from a learned interatomic potential, not from DFT, and are for static structures at zero pressure.

Framework F3 was taken from state S1440. In its cell of 48 atoms, Zr, Nd and Tb share sites, which gives 23717177328413240100 arrangements. With the shared sites taken as alike it has space group Pmm2, and 8 symmetry operations map the cell on itself. 1923 distinct ones were relaxed. A lattice cluster expansion proposed most of them, by importance sampling, but every energy is the potential's own. In 5 the atoms left the framework as they relaxed.

The mean cell, in Å and degrees: a 6.598, b 10.684, c 19.182, α 90.1, β 90.2, γ 72.0
Every site is shared.
The shared sites:
1 0.622 0.749 0.536
2 0.248 0.998 0.621
3 0.998 0.000 0.951
4 0.246 0.001 0.791
5 0.632 0.739 0.195
6 0.001 0.999 0.116
7 0.252 0.000 0.450
8 0.627 0.753 0.367
9 0.625 0.747 0.870
10 0.624 0.749 0.705
11 0.250 0.999 0.277
12 0.872 0.758 0.032
13 0.879 0.252 0.537
14 0.997 0.501 0.622
15 0.749 0.500 0.962
16 0.998 0.499 0.793
17 0.871 0.261 0.197
18 0.000 0.501 0.117
19 0.003 0.500 0.453
20 0.878 0.248 0.367
21 0.872 0.253 0.869
22 0.872 0.250 0.705
23 0.003 0.502 0.285
24 0.129 0.241 0.032
25 0.123 0.748 0.535
26 0.748 0.998 0.621
27 0.501 0.998 0.952
28 0.749 0.000 0.790
29 0.130 0.739 0.198
30 0.501 0.000 0.117
31 0.755 0.999 0.450
32 0.126 0.753 0.366
33 0.123 0.748 0.869
34 0.123 0.749 0.705
35 0.754 0.999 0.277
36 0.370 0.758 0.032
37 0.380 0.251 0.535
38 0.497 0.502 0.622
39 0.247 0.501 0.961
40 0.499 0.499 0.792
41 0.370 0.262 0.196
42 0.498 0.501 0.117
43 0.503 0.500 0.453
44 0.379 0.247 0.365
45 0.373 0.251 0.869
46 0.374 0.251 0.704
47 0.500 0.502 0.285
48 0.628 0.242 0.031

Each line gives the elements on the shared sites in that order, the space group before relaxing if it isn't P1, the number of arrangements that symmetry makes the same as this one, the relaxed volume in Å³/atom, and the energy in meV per atom above the lowest state of TbNd2Zr3 that the search found. These are the 100 lowest of the 1923, in no order.

Nd Nd Zr Zr Zr Zr Nd Nd Zr Tb Tb Zr Nd Nd Zr Tb Zr Zr Nd Tb Zr Nd Zr Zr Nd Nd Zr Zr Zr Zr Nd Nd Zr Nd Tb Zr Nd Nd Zr Tb Zr Zr Nd Tb Zr Tb Zr Zr, Cm, ×4, 26.94, +23.8
Nd Nd Zr Tb Zr Zr Nd Nd Zr Nd Tb Zr Tb Tb Zr Zr Zr Zr Nd Tb Zr Nd Zr Zr Nd Nd Zr Tb Zr Zr Nd Nd Zr Nd Tb Zr Nd Nd Zr Zr Zr Zr Nd Tb Zr Nd Zr Zr, ×8, 26.96, +24.3
Nd Nd Zr Tb Zr Zr Nd Nd Zr Tb Tb Zr Nd Tb Zr Zr Zr Zr Nd Nd Zr Nd Zr Zr Nd Nd Zr Tb Zr Zr Nd Nd Zr Tb Tb Zr Nd Nd Zr Zr Zr Zr Nd Tb Zr Nd Zr Zr, ×8, 26.95, +23.3
Nd Nd Zr Tb Zr Zr Nd Nd Zr Tb Tb Zr Nd Nd Zr Zr Zr Zr Nd Tb Zr Nd Zr Zr Nd Nd Zr Zr Tb Zr Nd Nd Zr Tb Tb Zr Nd Nd Zr Zr Zr Zr Nd Tb Zr Nd Zr Zr, ×8, 26.93, +24.2
Nd Nd Zr Tb Zr Zr Nd Nd Zr Nd Tb Zr Nd Nd Zr Zr Zr Zr Nd Tb Zr Tb Zr Zr Nd Nd Zr Tb Zr Zr Nd Tb Zr Nd Tb Zr Nd Nd Zr Zr Zr Zr Nd Tb Zr Nd Zr Zr, Cm, ×4, 26.94, +22.7
Nd Nd Zr Tb Zr Zr Nd Tb Zr Nd Tb Zr Nd Nd Zr Zr Zr Zr Nd Nd Zr Nd Zr Zr Nd Nd Zr Tb Zr Zr Tb Tb Zr Nd Tb Zr Nd Nd Zr Zr Zr Zr Nd Tb Zr Nd Zr Zr, ×8, 26.95, +23.0
Nd Nd Zr Tb Zr Zr Nd Tb Zr Nd Tb Zr Nd Nd Zr Zr Zr Zr Nd Tb Zr Nd Zr Zr Nd Nd Zr Tb Zr Zr Nd Nd Zr Tb Tb Zr Nd Nd Zr Zr Zr Zr Nd Tb Zr Nd Zr Zr, Cm, ×4, 26.95, +22.7
Nd Nd Zr Tb Zr Zr Nd Nd Zr Tb Tb Zr Tb Nd Zr Zr Zr Zr Nd Nd Zr Tb Zr Zr Nd Nd Zr Tb Zr Zr Nd Nd Zr Tb Tb Zr Nd Nd Zr Zr Zr Zr Nd Nd Zr Nd Zr Zr, Cm, ×4, 26.95, +23.7
Nd Nd Zr Tb Zr Zr Nd Tb Zr Nd Tb Zr Nd Nd Zr Zr Zr Zr Nd Tb Zr Nd Zr Zr Nd Nd Zr Nd Zr Zr Nd Tb Zr Nd Tb Zr Nd Nd Zr Zr Zr Zr Nd Tb Zr Tb Zr Zr, ×8, 26.94, +24.6
Nd Nd Zr Tb Zr Zr Nd Nd Zr Nd Tb Zr Nd Nd Zr Zr Zr Zr Nd Tb Zr Nd Zr Zr Nd Nd Zr Tb Zr Zr Nd Nd Zr Tb Tb Zr Nd Tb Zr Zr Zr Zr Nd Nd Zr Tb Zr Zr, ×8, 26.95, +24.0
Nd Nd Zr Tb Zr Zr Nd Nd Zr Nd Tb Zr Nd Nd Zr Zr Zr Zr Tb Tb Zr Nd Zr Zr Nd Nd Zr Tb Zr Zr Nd Nd Zr Nd Tb Zr Nd Nd Zr Zr Zr Zr Tb Tb Zr Nd Zr Zr, Pm, ×2, 26.95, +22.5
Nd Tb Zr Zr Zr Zr Nd Nd Zr Nd Tb Zr Nd Nd Zr Tb Zr Zr Nd Nd Zr Tb Zr Zr Nd Nd Zr Zr Zr Zr Nd Nd Zr Tb Tb Zr Nd Nd Zr Tb Zr Zr Nd Nd Zr Tb Zr Zr, ×8, 26.94, +24.2
Nd Nd Zr Tb Zr Zr Nd Nd Zr Tb Tb Zr Nd Nd Zr Zr Zr Zr Nd Tb Zr Nd Zr Zr Nd Nd Zr Tb Zr Zr Nd Nd Zr Tb Tb Zr Nd Nd Zr Zr Zr Zr Nd Tb Zr Nd Zr Zr, Pm, ×2, 26.94, +22.1
Nd Nd Zr Zr Zr Zr Nd Tb Zr Tb Tb Zr Nd Nd Zr Tb Zr Zr Nd Tb Zr Nd Zr Zr Nd Nd Zr Tb Zr Zr Nd Nd Zr Nd Tb Zr Nd Nd Zr Zr Zr Zr Nd Tb Zr Nd Zr Zr, ×8, 26.95, +23.7
Nd Nd Zr Tb Zr Zr Nd Nd Zr Nd Tb Zr Nd Nd Zr Zr Zr Zr Nd Tb Zr Tb Zr Zr Nd Tb Zr Tb Zr Zr Nd Nd Zr Nd Tb Zr Nd Nd Zr Zr Zr Zr Nd Tb Zr Nd Zr Zr, ×8, 26.95, +23.4
Nd Nd Zr Tb Zr Zr Nd Nd Zr Tb Tb Zr Nd Nd Zr Zr Zr Zr Nd Tb Zr Nd Zr Zr Nd Nd Zr Tb Zr Zr Nd Tb Zr Nd Tb Zr Nd Nd Zr Zr Zr Zr Nd Nd Zr Tb Zr Zr, Cmm2, ×2, 26.95, +23.4
Nd Nd Zr Tb Zr Zr Nd Tb Zr Nd Tb Zr Nd Nd Zr Tb Zr Zr Tb Nd Zr Nd Zr Zr Nd Nd Zr Zr Zr Zr Nd Tb Zr Nd Tb Zr Nd Nd Zr Zr Zr Zr Nd Tb Zr Nd Zr Zr, ×8, 26.95, +23.5
Nd Nd Zr Zr Zr Zr Nd Tb Zr Nd Tb Zr Nd Nd Zr Tb Zr Zr Nd Nd Zr Tb Zr Zr Nd Nd Zr Zr Zr Zr Nd Tb Zr Nd Tb Zr Nd Nd Zr Tb Zr Zr Nd Nd Zr Tb Zr Zr, Pm, ×2, 26.94, +23.2
Nd Nd Zr Tb Zr Zr Nd Nd Zr Nd Tb Zr Nd Nd Zr Tb Zr Zr Nd Tb Zr Nd Zr Zr Nd Nd Zr Zr Zr Zr Nd Tb Zr Nd Tb Zr Nd Nd Zr Zr Zr Zr Nd Tb Zr Tb Zr Zr, ×8, 26.95, +23.7
Nd Nd Zr Zr Zr Zr Nd Nd Zr Nd Tb Zr Nd Nd Zr Tb Zr Zr Nd Tb Zr Tb Zr Zr Nd Nd Zr Zr Zr Zr Nd Nd Zr Tb Tb Zr Nd Nd Zr Tb Zr Zr Nd Nd Zr Tb Zr Zr, Cm, ×4, 26.94, +24.0
Nd Nd Zr Tb Zr Zr Nd Nd Zr Tb Tb Zr Nd Nd Zr Zr Zr Zr Nd Tb Zr Nd Zr Zr Nd Nd Zr Tb Zr Zr Nd Tb Zr Tb Tb Zr Nd Nd Zr Zr Zr Zr Nd Nd Zr Nd Zr Zr, Cm, ×4, 26.94, +22.8
Nd Nd Zr Zr Zr Zr Tb Tb Zr Nd Tb Zr Nd Nd Zr Tb Zr Zr Nd Nd Zr Nd Zr Zr Nd Nd Zr Zr Zr Zr Nd Tb Zr Nd Tb Zr Nd Nd Zr Tb Zr Zr Tb Nd Zr Nd Zr Zr, Cm, ×4, 26.95, +24.6
Nd Nd Zr Tb Zr Zr Nd Nd Zr Tb Tb Zr Nd Nd Zr Zr Zr Zr Nd Nd Zr Tb Zr Zr Nd Nd Zr Tb Zr Zr Nd Nd Zr Tb Tb Zr Nd Nd Zr Zr Zr Zr Nd Tb Zr Nd Zr Zr, Cm, ×4, 26.94, +22.9
Nd Nd Zr Tb Zr Zr Nd Nd Zr Nd Tb Zr Nd Nd Zr Zr Zr Zr Nd Tb Zr Nd Zr Zr Nd Nd Zr Tb Zr Zr Nd Tb Zr Nd Tb Zr Nd Nd Zr Zr Zr Zr Tb Tb Zr Nd Zr Zr, ×8, 26.95, +22.7
Nd Nd Zr Zr Zr Zr Nd Nd Zr Tb Tb Zr Nd Nd Zr Tb Zr Zr Nd Nd Zr Tb Zr Zr Nd Nd Zr Zr Zr Zr Nd Nd Zr Tb Tb Zr Nd Nd Zr Tb Zr Zr Nd Nd Zr Tb Zr Zr, Pmm2, ×1, 26.94, +23.6
Nd Nd Zr Tb Zr Zr Nd Tb Zr Tb Tb Zr Nd Nd Zr Tb Zr Zr Nd Tb Zr Nd Zr Zr Nd Nd Zr Zr Zr Zr Nd Tb Zr Nd Tb Zr Nd Nd Zr Zr Zr Zr Nd Nd Zr Nd Zr Zr, ×8, 26.95, +23.7
Nd Nd Zr Tb Zr Zr Nd Nd Zr Nd Tb Zr Nd Nd Zr Zr Zr Zr Nd Tb Zr Tb Zr Zr Nd Nd Zr Tb Zr Zr Nd Nd Zr Tb Tb Zr Nd Nd Zr Zr Zr Zr Nd Tb Zr Nd Zr Zr, Cm, ×4, 26.95, +22.8
Nd Nd Zr Tb Zr Zr Nd Nd Zr Nd Tb Zr Nd Nd Zr Zr Zr Zr Tb Tb Zr Tb Zr Zr Nd Nd Zr Tb Zr Zr Nd Nd Zr Tb Tb Zr Nd Nd Zr Zr Zr Zr Nd Nd Zr Nd Zr Zr, ×8, 26.95, +23.9
Nd Nd Zr Tb Zr Zr Tb Nd Zr Nd Tb Zr Nd Nd Zr Zr Zr Zr Nd Tb Zr Nd Zr Zr Nd Nd Zr Tb Zr Zr Nd Nd Zr Nd Tb Zr Nd Tb Zr Zr Zr Zr Nd Tb Zr Nd Zr Zr, Cm, ×4, 26.95, +24.1
Nd Tb Zr Zr Zr Zr Nd Nd Zr Nd Tb Zr Nd Nd Zr Tb Zr Zr Nd Nd Zr Tb Zr Zr Nd Tb Zr Zr Zr Zr Nd Nd Zr Nd Tb Zr Nd Nd Zr Tb Zr Zr Nd Nd Zr Tb Zr Zr, Pm, ×2, 26.95, +24.1
Tb Nd Zr Tb Zr Zr Nd Tb Zr Nd Tb Zr Nd Nd Zr Zr Zr Zr Nd Nd Zr Tb Zr Zr Nd Nd Zr Tb Zr Zr Nd Nd Zr Nd Tb Zr Nd Nd Zr Zr Zr Zr Nd Tb Zr Nd Zr Zr, Cm, ×4, 26.95, +24.0
Nd Nd Zr Tb Zr Zr Nd Tb Zr Nd Tb Zr Nd Nd Zr Zr Zr Zr Nd Tb Zr Nd Zr Zr Nd Nd Zr Tb Zr Zr Nd Tb Zr Nd Tb Zr Nd Nd Zr Zr Zr Zr Nd Tb Zr Nd Zr Zr, Pmm2, ×1, 26.94, +22.1
Nd Nd Zr Tb Zr Zr Nd Nd Zr Nd Tb Zr Nd Nd Zr Zr Zr Zr Nd Tb Zr Tb Zr Zr Nd Nd Zr Tb Zr Zr Nd Nd Zr Nd Tb Zr Nd Nd Zr Zr Zr Zr Nd Tb Zr Tb Zr Zr, Pm, ×2, 26.94, +22.1
Nd Nd Zr Zr Zr Zr Nd Tb Zr Nd Tb Zr Nd Nd Zr Tb Zr Zr Nd Tb Zr Nd Zr Zr Nd Nd Zr Zr Zr Zr Nd Tb Zr Nd Tb Zr Nd Nd Zr Tb Zr Zr Nd Tb Zr Nd Zr Zr, Pmm2, ×1, 26.94, +23.3
Nd Nd Zr Tb Zr Zr Tb Nd Zr Nd Tb Zr Nd Nd Zr Zr Zr Zr Nd Tb Zr Tb Zr Zr Nd Nd Zr Tb Zr Zr Nd Nd Zr Nd Tb Zr Nd Nd Zr Zr Zr Zr Nd Tb Zr Nd Zr Zr, ×8, 26.95, +23.2
Nd Nd Zr Tb Zr Zr Nd Tb Zr Nd Tb Zr Nd Nd Zr Zr Zr Zr Tb Tb Zr Nd Zr Zr Nd Nd Zr Tb Zr Zr Nd Tb Zr Nd Nd Zr Nd Nd Zr Zr Zr Zr Nd Tb Zr Nd Zr Zr, Cm, ×4, 26.96, +24.3
Nd Nd Zr Tb Zr Zr Nd Nd Zr Nd Tb Zr Nd Nd Zr Zr Zr Zr Nd Tb Zr Nd Zr Zr Nd Nd Zr Tb Zr Zr Nd Nd Zr Tb Tb Zr Nd Tb Zr Zr Zr Zr Nd Tb Zr Nd Zr Zr, ×8, 26.95, +23.5
Nd Nd Zr Tb Zr Zr Nd Tb Zr Nd Tb Zr Nd Nd Zr Zr Zr Zr Nd Nd Zr Nd Zr Zr Nd Nd Zr Tb Zr Zr Nd Tb Zr Nd Tb Zr Nd Tb Zr Zr Zr Zr Nd Tb Zr Nd Zr Zr, ×8, 26.95, +23.7
Tb Nd Zr Tb Zr Zr Nd Tb Zr Nd Tb Zr Nd Nd Zr Tb Zr Zr Nd Nd Zr Nd Zr Zr Nd Nd Zr Zr Zr Zr Nd Tb Zr Tb Tb Zr Nd Nd Zr Zr Zr Zr Nd Nd Zr Nd Zr Zr, ×8, 26.96, +24.6
Nd Nd Zr Tb Zr Zr Nd Nd Zr Tb Tb Zr Nd Tb Zr Zr Zr Zr Nd Tb Zr Nd Zr Zr Nd Nd Zr Tb Zr Zr Nd Nd Zr Nd Tb Zr Nd Tb Zr Zr Zr Zr Nd Nd Zr Nd Zr Zr, Cm, ×4, 26.95, +24.4
Nd Nd Zr Tb Zr Zr Nd Nd Zr Nd Tb Zr Nd Nd Zr Zr Zr Zr Nd Tb Zr Nd Zr Zr Nd Nd Zr Tb Zr Zr Nd Nd Zr Nd Tb Zr Nd Nd Zr Zr Zr Zr Tb Tb Zr Tb Zr Zr, ×8, 26.95, +22.9
Nd Nd Zr Tb Zr Zr Nd Nd Zr Nd Tb Zr Nd Tb Zr Zr Zr Zr Tb Tb Zr Nd Zr Zr Nd Nd Zr Tb Zr Zr Nd Nd Zr Tb Tb Zr Nd Nd Zr Zr Zr Zr Nd Nd Zr Nd Zr Zr, ×8, 26.96, +24.5
Nd Nd Zr Tb Zr Zr Nd Tb Zr Nd Tb Zr Nd Nd Zr Zr Zr Zr Nd Tb Zr Nd Zr Zr Nd Nd Zr Zr Tb Zr Nd Tb Zr Nd Tb Zr Nd Nd Zr Zr Zr Zr Nd Tb Zr Nd Zr Zr, ×8, 26.93, +24.1
Nd Nd Zr Tb Zr Zr Nd Tb Zr Nd Tb Zr Nd Nd Zr Zr Zr Zr Nd Tb Zr Tb Zr Zr Nd Nd Zr Tb Zr Zr Nd Nd Zr Nd Tb Zr Nd Nd Zr Zr Zr Zr Tb Nd Zr Nd Zr Zr, ×8, 26.95, +23.6
Nd Nd Zr Tb Zr Zr Nd Nd Zr Tb Tb Zr Nd Nd Zr Zr Zr Zr Nd Nd Zr Tb Zr Zr Nd Nd Zr Tb Zr Zr Nd Nd Zr Tb Tb Zr Nd Nd Zr Zr Zr Zr Nd Nd Zr Tb Zr Zr, Pmm2, ×1, 26.94, +22.5
Nd Nd Zr Tb Zr Zr Nd Tb Zr Nd Tb Zr Nd Nd Zr Zr Zr Zr Nd Tb Zr Nd Zr Zr Nd Nd Zr Tb Zr Zr Nd Nd Zr Nd Tb Zr Tb Nd Zr Zr Zr Zr Nd Tb Zr Nd Zr Zr, Cm, ×4, 26.95, +23.4
Nd Nd Zr Tb Zr Zr Nd Nd Zr Nd Tb Zr Nd Nd Zr Zr Zr Zr Nd Tb Zr Tb Zr Zr Nd Nd Zr Tb Zr Zr Nd Nd Zr Nd Tb Zr Nd Tb Zr Zr Zr Zr Nd Nd Zr Tb Zr Zr, ×8, 26.95, +23.3
Nd Nd Zr Tb Zr Zr Nd Tb Zr Nd Tb Zr Nd Nd Zr Zr Zr Zr Nd Nd Zr Nd Zr Zr Nd Nd Zr Tb Zr Zr Nd Tb Zr Nd Tb Zr Tb Nd Zr Zr Zr Zr Nd Tb Zr Nd Zr Zr, Cm, ×4, 26.95, +23.3
Nd Nd Zr Tb Zr Zr Nd Tb Zr Tb Tb Zr Nd Nd Zr Zr Zr Zr Nd Nd Zr Tb Zr Zr Nd Nd Zr Tb Zr Zr Nd Nd Zr Nd Tb Zr Nd Nd Zr Zr Zr Zr Nd Nd Zr Tb Zr Zr, Cm, ×4, 26.94, +22.9
Nd Nd Zr Tb Zr Zr Nd Nd Zr Tb Tb Zr Nd Nd Zr Zr Zr Zr Nd Tb Zr Tb Zr Zr Nd Nd Zr Tb Zr Zr Nd Nd Zr Nd Tb Zr Nd Nd Zr Zr Zr Zr Nd Tb Zr Nd Zr Zr, Cm, ×4, 26.94, +22.7
Nd Nd Zr Tb Zr Zr Nd Tb Zr Nd Tb Zr Nd Nd Zr Zr Zr Zr Nd Tb Zr Nd Zr Zr Nd Nd Zr Zr Zr Zr Nd Tb Zr Nd Tb Zr Nd Nd Zr Zr Zr Zr Nd Tb Zr Nd Tb Zr, Cm, ×4, 26.92, +24.0
Nd Nd Zr Tb Zr Zr Nd Nd Zr Nd Tb Zr Tb Nd Zr Zr Zr Zr Nd Nd Zr Tb Zr Zr Nd Nd Zr Tb Zr Zr Nd Tb Zr Nd Tb Zr Nd Nd Zr Zr Zr Zr Nd Nd Zr Tb Zr Zr, Cm, ×4, 26.95, +23.6
Nd Nd Zr Tb Zr Zr Nd Nd Zr Tb Tb Zr Nd Tb Zr Zr Zr Zr Nd Nd Zr Nd Zr Zr Nd Nd Zr Tb Zr Zr Nd Nd Zr Nd Tb Zr Nd Tb Zr Zr Zr Zr Nd Tb Zr Nd Zr Zr, Cm, ×4, 26.95, +24.4
Tb Nd Zr Zr Zr Zr Nd Nd Zr Nd Tb Zr Nd Nd Zr Tb Zr Zr Nd Tb Zr Nd Zr Zr Nd Nd Zr Zr Zr Zr Nd Nd Zr Nd Tb Zr Nd Nd Zr Tb Zr Zr Nd Tb Zr Tb Zr Zr, Cm, ×4, 26.95, +24.5
Nd Nd Zr Zr Zr Zr Nd Nd Zr Tb Tb Zr Nd Nd Zr Zr Zr Zr Nd Tb Zr Nd Zr Zr Nd Nd Zr Tb Zr Zr Nd Nd Zr Tb Tb Zr Nd Nd Zr Tb Zr Zr Nd Tb Zr Nd Zr Zr, Cm, ×4, 26.95, +23.3
Nd Nd Zr Tb Zr Zr Nd Nd Zr Nd Tb Zr Nd Nd Zr Zr Zr Zr Nd Tb Zr Tb Zr Zr Nd Nd Zr Tb Zr Zr Nd Nd Zr Nd Tb Zr Nd Nd Zr Zr Zr Zr Tb Nd Zr Tb Zr Zr, ×8, 26.95, +23.3
Nd Tb Zr Zr Zr Zr Nd Nd Zr Nd Tb Zr Nd Nd Zr Tb Zr Zr Nd Tb Zr Tb Zr Zr Nd Nd Zr Zr Zr Zr Nd Nd Zr Nd Tb Zr Nd Nd Zr Tb Zr Zr Nd Nd Zr Tb Zr Zr, ×8, 26.95, +24.3
Nd Nd Zr Zr Zr Zr Nd Nd Zr Tb Tb Zr Nd Nd Zr Zr Zr Zr Nd Nd Zr Tb Zr Zr Nd Nd Zr Tb Zr Zr Nd Nd Zr Nd Tb Zr Nd Nd Zr Tb Zr Zr Nd Tb Zr Tb Zr Zr, ×8, 26.95, +24.2
Nd Nd Zr Tb Zr Zr Nd Nd Zr Nd Tb Zr Nd Nd Zr Zr Zr Zr Nd Nd Zr Nd Zr Zr Tb Nd Zr Tb Zr Zr Nd Nd Zr Tb Tb Zr Nd Tb Zr Zr Zr Zr Nd Tb Zr Nd Zr Zr, ×8, 26.95, +24.6
Nd Nd Zr Tb Zr Zr Nd Nd Zr Nd Tb Zr Nd Nd Zr Tb Zr Zr Tb Tb Zr Nd Zr Zr Nd Nd Zr Zr Zr Zr Nd Nd Zr Nd Tb Zr Nd Nd Zr Zr Zr Zr Tb Tb Zr Nd Zr Zr, Cm, ×4, 26.95, +23.3
Nd Nd Zr Tb Zr Zr Nd Tb Zr Nd Tb Zr Nd Nd Zr Zr Zr Zr Tb Nd Zr Nd Zr Zr Tb Nd Zr Tb Zr Zr Nd Tb Zr Nd Tb Zr Nd Nd Zr Zr Zr Zr Nd Nd Zr Nd Zr Zr, ×8, 26.96, +23.4
Nd Nd Zr Tb Zr Zr Nd Nd Zr Nd Tb Zr Nd Nd Zr Tb Zr Zr Nd Tb Zr Tb Zr Zr Nd Tb Zr Zr Zr Zr Nd Nd Zr Nd Tb Zr Nd Nd Zr Zr Zr Zr Nd Tb Zr Nd Zr Zr, ×8, 26.95, +24.3
Nd Tb Zr Tb Zr Zr Nd Tb Zr Nd Tb Zr Nd Nd Zr Zr Zr Zr Nd Tb Zr Nd Zr Zr Nd Nd Zr Tb Zr Zr Nd Tb Zr Nd Tb Zr Nd Nd Zr Zr Zr Zr Nd Nd Zr Nd Zr Zr, ×8, 26.95, +23.6
Nd Nd Zr Tb Zr Zr Nd Tb Zr Nd Tb Zr Nd Nd Zr Zr Zr Zr Nd Nd Zr Nd Zr Zr Tb Nd Zr Tb Zr Zr Nd Tb Zr Nd Tb Zr Nd Nd Zr Zr Zr Zr Nd Tb Zr Nd Zr Zr, Cm, ×4, 26.95, +23.4
Nd Nd Zr Tb Zr Zr Nd Nd Zr Nd Tb Zr Nd Nd Zr Zr Zr Zr Nd Tb Zr Nd Zr Zr Nd Nd Zr Tb Zr Zr Nd Tb Zr Tb Tb Zr Nd Nd Zr Zr Zr Zr Nd Tb Zr Nd Zr Zr, Cm, ×4, 26.95, +22.7
Nd Nd Zr Zr Zr Zr Nd Nd Zr Nd Tb Zr Nd Nd Zr Zr Zr Zr Nd Tb Zr Nd Zr Zr Nd Nd Zr Tb Zr Zr Nd Nd Zr Nd Tb Zr Tb Nd Zr Tb Zr Zr Tb Tb Zr Nd Zr Zr, ×8, 26.96, +24.3
Nd Nd Zr Tb Zr Zr Nd Nd Zr Nd Tb Zr Nd Tb Zr Zr Zr Zr Nd Nd Zr Tb Zr Zr Nd Nd Zr Tb Zr Zr Nd Nd Zr Nd Tb Zr Nd Tb Zr Zr Zr Zr Nd Nd Zr Tb Zr Zr, Pm, ×2, 26.95, +23.3
Nd Nd Zr Zr Zr Zr Nd Nd Zr Tb Tb Zr Nd Nd Zr Tb Zr Zr Nd Tb Zr Tb Zr Zr Nd Nd Zr Zr Zr Zr Nd Nd Zr Nd Tb Zr Nd Nd Zr Tb Zr Zr Nd Tb Zr Nd Zr Zr, Cm, ×4, 26.94, +23.8
Nd Nd Zr Zr Zr Zr Nd Tb Zr Nd Tb Zr Nd Nd Zr Tb Zr Zr Nd Tb Zr Nd Zr Zr Nd Nd Zr Zr Zr Zr Nd Nd Zr Nd Tb Zr Nd Nd Zr Tb Zr Zr Tb Tb Zr Nd Zr Zr, ×8, 26.95, +23.7
Nd Nd Zr Tb Zr Zr Nd Tb Zr Nd Tb Zr Nd Nd Zr Zr Zr Zr Nd Tb Zr Tb Zr Zr Nd Nd Zr Tb Zr Zr Nd Nd Zr Nd Tb Zr Nd Nd Zr Zr Zr Zr Nd Tb Zr Nd Zr Zr, Cm, ×4, 26.95, +22.7
Tb Nd Zr Tb Zr Zr Nd Nd Zr Nd Tb Zr Nd Nd Zr Zr Zr Zr Nd Tb Zr Nd Zr Zr Nd Nd Zr Tb Zr Zr Nd Tb Zr Nd Tb Zr Nd Nd Zr Zr Zr Zr Nd Nd Zr Tb Zr Zr, Cm, ×4, 26.96, +24.2
Nd Nd Zr Tb Zr Zr Nd Nd Zr Nd Tb Zr Nd Tb Zr Zr Zr Zr Nd Nd Zr Nd Zr Zr Nd Nd Zr Tb Zr Zr Nd Tb Zr Tb Tb Zr Nd Nd Zr Zr Zr Zr Nd Nd Zr Tb Zr Zr, ×8, 26.95, +23.9
Nd Nd Zr Tb Zr Zr Nd Tb Zr Tb Tb Zr Nd Nd Zr Zr Zr Zr Nd Tb Zr Nd Zr Zr Tb Nd Zr Tb Zr Zr Nd Nd Zr Nd Tb Zr Nd Nd Zr Zr Zr Zr Nd Nd Zr Nd Zr Zr, Cm, ×4, 26.96, +24.3
Nd Nd Zr Tb Zr Zr Nd Nd Zr Tb Tb Zr Nd Tb Zr Zr Zr Zr Nd Nd Zr Nd Zr Zr Nd Nd Zr Tb Zr Zr Nd Nd Zr Tb Tb Zr Nd Nd Zr Zr Zr Zr Tb Nd Zr Nd Zr Zr, Cm, ×4, 26.95, +24.2
Nd Nd Zr Tb Zr Zr Nd Nd Zr Tb Tb Zr Nd Nd Zr Zr Zr Zr Tb Nd Zr Nd Zr Zr Nd Nd Zr Tb Zr Zr Nd Nd Zr Tb Tb Zr Nd Nd Zr Zr Zr Zr Nd Tb Zr Nd Zr Zr, ×8, 26.95, +23.3
Nd Nd Zr Tb Zr Zr Nd Nd Zr Nd Tb Zr Tb Nd Zr Zr Zr Zr Nd Nd Zr Tb Zr Zr Nd Nd Zr Tb Zr Zr Nd Nd Zr Tb Tb Zr Nd Nd Zr Zr Zr Zr Nd Nd Zr Tb Zr Zr, Cm, ×4, 26.95, +23.8
Nd Nd Zr Tb Zr Zr Nd Tb Zr Nd Tb Zr Nd Nd Zr Zr Zr Zr Nd Nd Zr Tb Zr Zr Nd Nd Zr Tb Zr Zr Nd Nd Zr Tb Tb Zr Nd Nd Zr Zr Zr Zr Tb Nd Zr Nd Zr Zr, ×8, 26.95, +24.0
Nd Nd Zr Zr Zr Zr Nd Nd Zr Nd Tb Zr Nd Tb Zr Tb Zr Zr Nd Nd Zr Tb Zr Zr Nd Nd Zr Tb Zr Zr Nd Nd Zr Tb Tb Zr Nd Nd Zr Zr Zr Zr Nd Nd Zr Tb Zr Zr, ×8, 26.95, +24.5
Nd Nd Zr Tb Zr Zr Nd Nd Zr Nd Tb Zr Nd Tb Zr Zr Zr Zr Nd Tb Zr Tb Zr Zr Nd Nd Zr Tb Zr Zr Nd Nd Zr Nd Tb Zr Nd Nd Zr Zr Zr Zr Nd Tb Zr Nd Zr Zr, ×8, 26.95, +23.5
Nd Nd Zr Tb Zr Zr Nd Nd Zr Tb Tb Zr Nd Nd Zr Zr Zr Zr Nd Tb Zr Nd Zr Zr Nd Nd Zr Tb Zr Zr Tb Nd Zr Nd Tb Zr Nd Nd Zr Zr Zr Zr Nd Tb Zr Nd Zr Zr, ×8, 26.95, +23.2
Nd Nd Zr Zr Zr Zr Nd Nd Zr Nd Tb Zr Nd Nd Zr Tb Zr Zr Nd Nd Zr Tb Zr Zr Nd Nd Zr Zr Zr Zr Nd Nd Zr Tb Tb Zr Nd Nd Zr Tb Zr Zr Nd Tb Zr Tb Zr Zr, Cm, ×4, 26.94, +24.0
Tb Nd Zr Tb Zr Zr Nd Nd Zr Nd Tb Zr Nd Nd Zr Zr Zr Zr Nd Tb Zr Tb Zr Zr Nd Nd Zr Zr Zr Zr Nd Nd Zr Nd Tb Zr Nd Nd Zr Tb Zr Zr Nd Tb Zr Nd Zr Zr, ×8, 26.95, +24.4
Nd Nd Zr Tb Zr Zr Nd Tb Zr Nd Tb Zr Nd Nd Zr Zr Zr Zr Nd Tb Zr Nd Zr Zr Nd Nd Zr Zr Zr Zr Nd Tb Zr Nd Tb Zr Nd Nd Zr Tb Zr Zr Nd Nd Zr Tb Zr Zr, ×8, 26.95, +23.7
Nd Nd Zr Tb Zr Zr Nd Nd Zr Nd Tb Zr Nd Nd Zr Zr Zr Zr Tb Nd Zr Nd Zr Zr Nd Nd Zr Tb Zr Zr Nd Tb Zr Nd Tb Zr Nd Nd Zr Zr Zr Zr Tb Tb Zr Nd Zr Zr, Cmm2, ×2, 26.95, +23.2
Nd Nd Zr Tb Zr Zr Nd Nd Zr Tb Tb Zr Nd Nd Zr Zr Zr Zr Nd Tb Zr Nd Zr Zr Nd Nd Zr Zr Zr Zr Nd Nd Zr Tb Tb Zr Nd Nd Zr Tb Zr Zr Nd Tb Zr Nd Zr Zr, Cm, ×4, 26.94, +23.3
Nd Nd Zr Tb Zr Zr Nd Nd Zr Nd Tb Zr Nd Nd Zr Zr Zr Zr Nd Nd Zr Tb Zr Zr Nd Nd Zr Tb Zr Zr Nd Nd Zr Nd Tb Zr Nd Tb Zr Zr Zr Zr Tb Tb Zr Nd Zr Zr, ×8, 26.96, +24.5
Nd Nd Zr Tb Zr Zr Nd Nd Zr Tb Tb Zr Nd Nd Zr Zr Zr Zr Nd Tb Zr Nd Zr Zr Nd Nd Zr Tb Zr Zr Nd Nd Zr Nd Tb Zr Nd Tb Zr Zr Zr Zr Nd Nd Zr Tb Zr Zr, ×8, 26.96, +24.0
Tb Nd Zr Zr Zr Zr Nd Tb Zr Nd Tb Zr Nd Nd Zr Zr Zr Zr Nd Tb Zr Nd Zr Zr Nd Nd Zr Tb Zr Zr Nd Tb Zr Nd Tb Zr Nd Nd Zr Tb Zr Zr Nd Nd Zr Nd Zr Zr, ×8, 26.96, +24.3
Nd Nd Zr Tb Zr Zr Nd Nd Zr Tb Tb Zr Tb Nd Zr Zr Zr Zr Nd Nd Zr Nd Zr Zr Nd Nd Zr Tb Zr Zr Nd Nd Zr Tb Tb Zr Nd Nd Zr Zr Zr Zr Nd Tb Zr Nd Zr Zr, Cm, ×4, 26.95, +23.7
Nd Nd Zr Tb Zr Zr Nd Nd Zr Nd Tb Zr Tb Nd Zr Zr Zr Zr Tb Nd Zr Nd Zr Zr Nd Nd Zr Tb Zr Zr Nd Nd Zr Nd Tb Zr Nd Nd Zr Zr Zr Zr Tb Tb Zr Nd Zr Zr, Cm, ×4, 26.96, +24.3
Nd Nd Zr Tb Zr Zr Nd Nd Zr Nd Tb Zr Nd Nd Zr Zr Zr Zr Nd Nd Zr Tb Zr Zr Nd Nd Zr Tb Zr Zr Nd Nd Zr Tb Tb Zr Nd Nd Zr Zr Zr Zr Nd Tb Zr Tb Zr Zr, Cm, ×4, 26.94, +22.9
Nd Nd Zr Tb Zr Zr Tb Tb Zr Nd Tb Zr Nd Nd Zr Zr Zr Zr Nd Tb Zr Nd Zr Zr Nd Nd Zr Tb Zr Zr Nd Nd Zr Nd Tb Zr Nd Nd Zr Zr Zr Zr Tb Nd Zr Nd Zr Zr, ×8, 26.95, +24.2
Nd Nd Zr Tb Zr Zr Nd Nd Zr Tb Tb Zr Nd Nd Zr Zr Zr Zr Nd Nd Zr Tb Zr Zr Nd Nd Zr Tb Zr Zr Nd Nd Zr Nd Tb Zr Nd Tb Zr Zr Zr Zr Nd Nd Zr Tb Zr Zr, ×8, 26.94, +23.3
Nd Nd Zr Zr Zr Zr Nd Tb Zr Tb Tb Zr Nd Nd Zr Tb Zr Zr Nd Tb Zr Nd Zr Zr Nd Nd Zr Zr Zr Zr Nd Tb Zr Nd Tb Zr Nd Nd Zr Tb Zr Zr Nd Nd Zr Nd Zr Zr, Cm, ×4, 26.95, +23.8
Nd Nd Zr Tb Zr Zr Tb Nd Zr Tb Tb Zr Nd Nd Zr Zr Zr Zr Nd Tb Zr Tb Zr Zr Nd Nd Zr Tb Zr Zr Nd Nd Zr Nd Tb Zr Nd Nd Zr Zr Zr Zr Nd Nd Zr Nd Zr Zr, ×8, 26.95, +24.2
Nd Nd Zr Tb Zr Zr Tb Nd Zr Nd Tb Zr Nd Nd Zr Zr Zr Zr Nd Nd Zr Tb Zr Zr Nd Nd Zr Tb Zr Zr Nd Nd Zr Nd Tb Zr Tb Nd Zr Zr Zr Zr Nd Nd Zr Tb Zr Zr, ×8, 26.95, +24.5
Nd Tb Zr Tb Zr Zr Nd Tb Zr Nd Tb Zr Nd Nd Zr Zr Zr Zr Nd Tb Zr Nd Zr Zr Nd Nd Zr Tb Zr Zr Nd Nd Zr Nd Tb Zr Nd Nd Zr Zr Zr Zr Nd Nd Zr Tb Zr Zr, ×8, 26.95, +24.1
Nd Nd Zr Tb Zr Zr Nd Nd Zr Nd Nd Zr Nd Tb Zr Zr Zr Zr Nd Nd Zr Tb Zr Zr Nd Nd Zr Tb Zr Zr Nd Nd Zr Tb Tb Zr Nd Tb Zr Zr Zr Zr Nd Nd Zr Tb Zr Zr, ×8, 26.95, +24.4
Nd Nd Zr Tb Zr Zr Nd Nd Zr Nd Tb Zr Nd Tb Zr Zr Zr Zr Nd Tb Zr Nd Zr Zr Nd Nd Zr Tb Zr Zr Nd Nd Zr Nd Tb Zr Nd Tb Zr Zr Zr Zr Nd Tb Zr Nd Zr Zr, Pm, ×2, 26.96, +24.2
Nd Nd Zr Tb Zr Zr Nd Nd Zr Tb Tb Zr Nd Nd Zr Zr Zr Zr Nd Nd Zr Nd Zr Zr Nd Nd Zr Tb Zr Zr Nd Nd Zr Tb Tb Zr Tb Nd Zr Zr Zr Zr Nd Tb Zr Nd Zr Zr, Cm, ×4, 26.95, +23.4

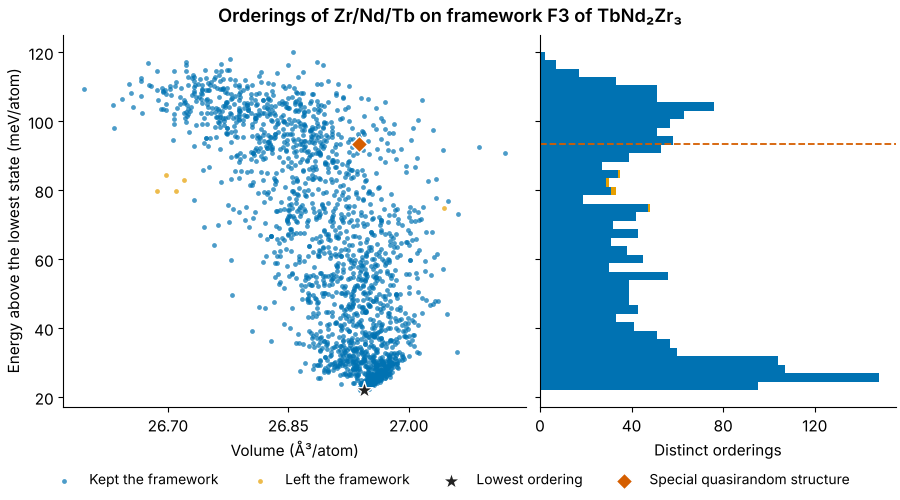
A sample of 1,923 orderings of Zr/Nd/Tb in the 48-atom cell of framework F3, weighted towards low energies, lies from +22.1 to +120.2 meV/atom once relaxed. The special quasirandom structure lies at +93.3. In 5 the atoms left the framework.
